# Local structure and the atoms' vibrations: Ca2Mn2Al6Fe5HgO20, polymorph F1

The nominal charges in Ca2Mn2Al6Fe5HgO20 are Ca +2, Mn +3, Al +3, Fe +2, Hg +2 and O -2.

The phonons here are calculated in the learned interatomic potential that was used for the structure search.

Total scattering and X-ray absorption fine structure see distances between atoms, blurred by vibration. Neighbours tend to move together, so the blur is less than their separate motions would give. For two atoms joined by the unit vector d, the mean square relative displacement is σ² = d·U₁·d + d·U₂·d − 2⟨(d·u₁)(d·u₂)⟩, where U is an atom's own mean square displacement and the last term is summed over all the phonons with their phases.

Polymorph F1 is an ensemble of orderings, and the values are those of ordering F1-2 (P1, 36 atoms) alone. It stands for 95% of the weight at 300 K, which is its own and that of any other orderings that weren't calculated and are assigned to it. It is periodic, so disorder among the sites isn't included.

## Polymorph F1

The phonons are the learned potential's, from a supercell of 3600 atoms and a mesh of 10×10×4 wave vectors. Distances are those of its static structure, with no thermal expansion.

### Near contacts

Each row is a set of contacts that symmetry makes equal, in the first shell of its two elements. Two elements are listed if their shortest distance is within 1.25 times the larger of their nearest-neighbour distances. A shell ends at the widest gap in their distances that begins within 1.35 times the shortest. σ² is in Å². The last column is the share of the two atoms' separate motion at 300 K that their moving together removes.

| Pair | Length (Å) | In the primitive cell | σ² at 20 K | σ² at 100 K | σ² at 200 K | σ² at 300 K | σ² at 450 K | σ² at 600 K | Correlation |
| --- | --- | --- | --- | --- | --- | --- | --- | --- | --- |
| Al–O | 1.718 | 1 | 0.0020 | 0.0020 | 0.0021 | 0.0022 | 0.0025 | 0.0028 | 74% |
| Al–O | 1.726 | 1 | 0.0021 | 0.0021 | 0.0022 | 0.0023 | 0.0026 | 0.0031 | 73% |
| Al–O | 1.731 | 1 | 0.0021 | 0.0021 | 0.0022 | 0.0023 | 0.0026 | 0.0031 | 71% |
| Al–O | 1.738 | 1 | 0.0022 | 0.0022 | 0.0022 | 0.0024 | 0.0027 | 0.0032 | 80% |
| Al–O | 1.769 | 1 | 0.0023 | 0.0024 | 0.0024 | 0.0026 | 0.0030 | 0.0035 | 68% |
| Al–O | 1.775 | 1 | 0.0024 | 0.0024 | 0.0025 | 0.0026 | 0.0031 | 0.0036 | 69% |
| Al–O | 1.780 | 1 | 0.0024 | 0.0025 | 0.0025 | 0.0027 | 0.0032 | 0.0038 | 68% |
| Al–O | 1.784 | 1 | 0.0024 | 0.0025 | 0.0025 | 0.0027 | 0.0032 | 0.0038 | 65% |
| Al–O | 1.787 | 1 | 0.0025 | 0.0025 | 0.0025 | 0.0027 | 0.0032 | 0.0039 | 66% |
| Al–O | 1.788 | 1 | 0.0025 | 0.0025 | 0.0026 | 0.0029 | 0.0034 | 0.0041 | 77% |
| Al–O | 1.792 | 1 | 0.0026 | 0.0026 | 0.0026 | 0.0029 | 0.0034 | 0.0041 | 78% |
| Al–O | 1.804 | 1 | 0.0025 | 0.0025 | 0.0026 | 0.0029 | 0.0034 | 0.0041 | 63% |
| Al–O | 1.880 | 1 | 0.0032 | 0.0032 | 0.0034 | 0.0039 | 0.0049 | 0.0060 | 53% |
| Al–O | 1.885 | 1 | 0.0032 | 0.0032 | 0.0035 | 0.0040 | 0.0050 | 0.0062 | 53% |
| Al–O | 1.891 | 1 | 0.0033 | 0.0034 | 0.0036 | 0.0041 | 0.0052 | 0.0065 | 51% |
| Al–O | 1.898 | 1 | 0.0034 | 0.0034 | 0.0037 | 0.0043 | 0.0054 | 0.0068 | 51% |
| Al–O | 1.912 | 1 | 0.0034 | 0.0034 | 0.0037 | 0.0043 | 0.0056 | 0.0069 | 49% |
| Al–O | 1.912 | 1 | 0.0034 | 0.0034 | 0.0037 | 0.0043 | 0.0056 | 0.0069 | 46% |
| Al–O | 1.918 | 1 | 0.0035 | 0.0035 | 0.0038 | 0.0045 | 0.0057 | 0.0071 | 47% |
| Al–O | 1.920 | 1 | 0.0035 | 0.0036 | 0.0039 | 0.0046 | 0.0059 | 0.0073 | 48% |
| Al–O | 1.920 | 1 | 0.0035 | 0.0035 | 0.0039 | 0.0046 | 0.0059 | 0.0073 | 48% |
| Al–O | 1.922 | 1 | 0.0034 | 0.0035 | 0.0038 | 0.0045 | 0.0058 | 0.0072 | 44% |
| Al–O | 1.927 | 1 | 0.0035 | 0.0035 | 0.0039 | 0.0046 | 0.0059 | 0.0074 | 45% |
| Al–O | 1.933 | 1 | 0.0037 | 0.0037 | 0.0041 | 0.0049 | 0.0064 | 0.0080 | 45% |
| Al–O | 1.936 | 1 | 0.0037 | 0.0038 | 0.0042 | 0.0050 | 0.0065 | 0.0082 | 45% |
| Al–O | 1.937 | 1 | 0.0037 | 0.0037 | 0.0042 | 0.0049 | 0.0064 | 0.0080 | 44% |
| Al–O | 1.940 | 1 | 0.0037 | 0.0038 | 0.0043 | 0.0052 | 0.0068 | 0.0085 | 41% |
| Al–O | 1.942 | 1 | 0.0037 | 0.0038 | 0.0044 | 0.0053 | 0.0069 | 0.0087 | 41% |
| Al–O | 1.949 | 1 | 0.0037 | 0.0038 | 0.0043 | 0.0051 | 0.0066 | 0.0083 | 42% |
| Al–O | 1.954 | 1 | 0.0038 | 0.0039 | 0.0044 | 0.0052 | 0.0068 | 0.0086 | 42% |
| Ca–O | 2.328 | 1 | 0.0045 | 0.0047 | 0.0057 | 0.0073 | 0.0100 | 0.0129 | 53% |
| Ca–O | 2.358 | 1 | 0.0043 | 0.0045 | 0.0056 | 0.0071 | 0.0097 | 0.0125 | 47% |
| Ca–O | 2.420 | 1 | 0.0048 | 0.0052 | 0.0067 | 0.0088 | 0.0123 | 0.0160 | 34% |
| Ca–O | 2.436 | 1 | 0.0054 | 0.0062 | 0.0087 | 0.0118 | 0.0168 | 0.0219 | 41% |
| Ca–O | 2.455 | 1 | 0.0050 | 0.0055 | 0.0073 | 0.0096 | 0.0135 | 0.0176 | 33% |
| Ca–O | 2.499 | 1 | 0.0062 | 0.0070 | 0.0098 | 0.0134 | 0.0192 | 0.0252 | 24% |
| Ca–O | 2.515 | 1 | 0.0064 | 0.0077 | 0.0114 | 0.0158 | 0.0228 | 0.0299 | 18% |
| Ca–O | 2.599 | 1 | 0.0065 | 0.0081 | 0.0122 | 0.0170 | 0.0245 | 0.0323 | 7% |
| Ca–O | 2.614 | 1 | 0.0080 | 0.0114 | 0.0188 | 0.0268 | 0.0393 | 0.0520 | −7% |
| Ca–O | 2.660 | 1 | 0.0072 | 0.0093 | 0.0146 | 0.0205 | 0.0299 | 0.0394 | −1% |
| Ca–O | 2.681 | 1 | 0.0079 | 0.0112 | 0.0182 | 0.0260 | 0.0381 | 0.0504 | −6% |
| Ca–O | 2.699 | 1 | 0.0086 | 0.0124 | 0.0204 | 0.0293 | 0.0430 | 0.0569 | −14% |
| Mn–O | 1.995 | 1 | 0.0025 | 0.0026 | 0.0029 | 0.0034 | 0.0043 | 0.0053 | 61% |
| Mn–O | 2.000 | 1 | 0.0026 | 0.0026 | 0.0029 | 0.0034 | 0.0044 | 0.0055 | 61% |
| Mn–O | 2.005 | 1 | 0.0026 | 0.0027 | 0.0030 | 0.0035 | 0.0045 | 0.0056 | 62% |
| Mn–O | 2.011 | 1 | 0.0027 | 0.0028 | 0.0031 | 0.0037 | 0.0048 | 0.0060 | 61% |
| Mn–O | 2.014 | 1 | 0.0027 | 0.0028 | 0.0031 | 0.0037 | 0.0048 | 0.0060 | 60% |
| Mn–O | 2.016 | 1 | 0.0028 | 0.0028 | 0.0032 | 0.0038 | 0.0049 | 0.0061 | 62% |
| Mn–O | 2.017 | 1 | 0.0028 | 0.0028 | 0.0032 | 0.0038 | 0.0049 | 0.0061 | 60% |
| Mn–O | 2.018 | 1 | 0.0026 | 0.0027 | 0.0030 | 0.0036 | 0.0046 | 0.0057 | 58% |
| Fe–O | 1.896 | 1 | 0.0024 | 0.0025 | 0.0027 | 0.0031 | 0.0040 | 0.0049 | 75% |
| Fe–O | 1.904 | 1 | 0.0025 | 0.0025 | 0.0027 | 0.0031 | 0.0039 | 0.0048 | 76% |
| Fe–O | 1.925 | 1 | 0.0025 | 0.0026 | 0.0028 | 0.0033 | 0.0041 | 0.0051 | 66% |
| Fe–O | 1.943 | 1 | 0.0027 | 0.0028 | 0.0030 | 0.0035 | 0.0045 | 0.0056 | 57% |
| Fe–O | 1.954 | 1 | 0.0029 | 0.0029 | 0.0032 | 0.0038 | 0.0048 | 0.0061 | 58% |
| Fe–O | 1.971 | 1 | 0.0030 | 0.0030 | 0.0034 | 0.0040 | 0.0052 | 0.0066 | 58% |
| Fe–O | 1.974 | 1 | 0.0030 | 0.0031 | 0.0034 | 0.0041 | 0.0053 | 0.0067 | 57% |
| Fe–O | 1.981 | 1 | 0.0029 | 0.0029 | 0.0033 | 0.0040 | 0.0052 | 0.0065 | 55% |
| Fe–O | 1.982 | 1 | 0.0029 | 0.0029 | 0.0033 | 0.0040 | 0.0052 | 0.0065 | 55% |
| Fe–O | 1.985 | 1 | 0.0030 | 0.0031 | 0.0035 | 0.0041 | 0.0054 | 0.0068 | 54% |
| Fe–O | 1.990 | 1 | 0.0031 | 0.0031 | 0.0036 | 0.0043 | 0.0056 | 0.0071 | 53% |
| Fe–O | 1.993 | 1 | 0.0031 | 0.0032 | 0.0036 | 0.0043 | 0.0057 | 0.0071 | 53% |
| Fe–O | 1.999 | 1 | 0.0029 | 0.0030 | 0.0033 | 0.0040 | 0.0052 | 0.0065 | 52% |
| Fe–O | 2.000 | 1 | 0.0031 | 0.0032 | 0.0037 | 0.0044 | 0.0058 | 0.0074 | 52% |
| Fe–O | 2.013 | 1 | 0.0033 | 0.0034 | 0.0039 | 0.0047 | 0.0062 | 0.0079 | 49% |
| Fe–O | 2.015 | 1 | 0.0032 | 0.0033 | 0.0038 | 0.0047 | 0.0063 | 0.0080 | 49% |
| Fe–O | 2.016 | 1 | 0.0033 | 0.0034 | 0.0039 | 0.0048 | 0.0064 | 0.0082 | 50% |
| Fe–O | 2.020 | 1 | 0.0034 | 0.0035 | 0.0040 | 0.0050 | 0.0067 | 0.0085 | 50% |
| Fe–O | 2.027 | 1 | 0.0033 | 0.0034 | 0.0041 | 0.0050 | 0.0067 | 0.0086 | 48% |
| Fe–O | 2.028 | 1 | 0.0033 | 0.0034 | 0.0040 | 0.0049 | 0.0066 | 0.0084 | 48% |
| Fe–O | 2.036 | 1 | 0.0033 | 0.0034 | 0.0041 | 0.0050 | 0.0067 | 0.0085 | 45% |
| Fe–O | 2.046 | 1 | 0.0034 | 0.0035 | 0.0042 | 0.0052 | 0.0070 | 0.0089 | 44% |
| Fe–O | 2.053 | 1 | 0.0035 | 0.0037 | 0.0045 | 0.0056 | 0.0076 | 0.0097 | 45% |
| Fe–O | 2.059 | 1 | 0.0036 | 0.0037 | 0.0045 | 0.0056 | 0.0076 | 0.0098 | 44% |
| Fe–O | 2.061 | 1 | 0.0037 | 0.0038 | 0.0046 | 0.0058 | 0.0078 | 0.0100 | 43% |
| Fe–O | 2.061 | 1 | 0.0035 | 0.0036 | 0.0043 | 0.0053 | 0.0072 | 0.0092 | 43% |
| Fe–O | 2.063 | 1 | 0.0035 | 0.0037 | 0.0043 | 0.0054 | 0.0073 | 0.0093 | 44% |
| Hg–O | 2.505 | 1 | 0.0035 | 0.0050 | 0.0077 | 0.0107 | 0.0154 | 0.0201 | 33% |
| Ca–Hg | 3.045 | 1 | 0.0029 | 0.0037 | 0.0060 | 0.0085 | 0.0124 | 0.0163 | 52% |
| Ca–Hg | 3.365 | 1 | 0.0043 | 0.0069 | 0.0121 | 0.0177 | 0.0262 | 0.0348 | 33% |
| Ca–Hg | 3.396 | 2 | 0.0044 | 0.0077 | 0.0137 | 0.0201 | 0.0298 | 0.0396 | 29% |

Where a shell is narrow, a measurement sees its thermal σ² and the static variance of its lengths added together. By kind, and split at any gap of over 0.2 Å, these are:

| Pair | Contacts in the primitive cell | Mean length (Å) | Static variance (Å²) | Thermal σ² at 20 K (Å²) | At 300 K | Range of lengths (Å) | Range of σ² at 300 K |
| --- | --- | --- | --- | --- | --- | --- | --- |
| Al–O | 30 | 1.859 | 0.0063 | 0.0030 | 0.0038 | 1.718 to 1.954 | 0.0022 to 0.0053 |
| Ca–O | 12 | 2.522 | 0.0148 | 0.0062 | 0.0161 | 2.328 to 2.699 | 0.0071 to 0.0293 |
| Mn–O | 8 | 2.009 | 0.0001 | 0.0027 | 0.0036 | 1.995 to 2.018 | 0.0034 to 0.0038 |
| Fe–O | 27 | 2.000 | 0.0021 | 0.0031 | 0.0045 | 1.896 to 2.063 | 0.0031 to 0.0058 |
| Hg–O | 1 | 2.505 | 0.0000 | 0.0035 | 0.0107 | 2.505 to 2.505 | 0.0107 to 0.0107 |
| Ca–Hg from 3.04 Å | 1 | 3.045 | 0.0000 | 0.0029 | 0.0085 | 3.045 to 3.045 | 0.0085 to 0.0085 |
| Ca–Hg from 3.37 Å | 3 | 3.386 | 0.0002 | 0.0044 | 0.0193 | 3.365 to 3.396 | 0.0177 to 0.0201 |

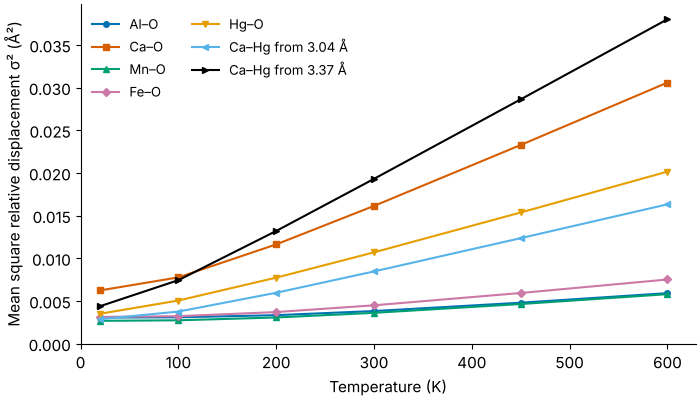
The mean σ² of each kind of near contact in F1. A stiff bond has a small value that rises slowly.

### Pair distribution

Every pair within 13.5 Å adds a Gaussian of variance σ² at its distance. With ρᵢⱼ(r) the pairs of two elements per Å and per atom, each counted from both of its atoms, ρ the atoms per Å³ and w an element's weight, G(r) = Σ wᵢ·wⱼ·ρᵢⱼ(r)/(⟨w⟩²·r) − 4πr·ρ. Here ρ = 1/11.453. For X-rays w is taken as the atomic number, and for neutrons it is the natural element's scattering length in pymatgen's table. That length is negative for Mn, whose pairs with the other elements give negative peaks. At 300 K, in 1/Å²:

| r (Å) | X-rays | neutrons |
| --- | --- | --- |
| 1.20 | −1.32 | −1.32 |
| 1.30 | −1.43 | −1.43 |
| 1.40 | −1.54 | −1.54 |
| 1.50 | −1.65 | −1.65 |
| 1.60 | −1.74 | −1.73 |
| 1.70 | −1.17 | −0.89 |
| 1.80 | −0.49 | 0.19 |
| 1.90 | 1.37 | 3.13 |
| 2.00 | 3.18 | 4.30 |
| 2.10 | −0.33 | 0.38 |
| 2.20 | −2.17 | −2.02 |
| 2.30 | −2.21 | −2.15 |
| 2.40 | −1.99 | −1.76 |
| 2.50 | −1.76 | −0.76 |
| 2.60 | −1.92 | −0.54 |
| 2.70 | −2.18 | −0.79 |
| 2.80 | −1.00 | 1.68 |
| 2.90 | 2.07 | 5.07 |
| 3.00 | 0.79 | 2.36 |
| 3.10 | −1.22 | −0.89 |
| 3.20 | −0.33 | −0.83 |
| 3.30 | 3.26 | 0.56 |
| 3.40 | 7.25 | −0.08 |
| 3.50 | 6.95 | −0.34 |
| 3.60 | 3.17 | 0.65 |
| 3.70 | 0.47 | 0.36 |
| 3.80 | −1.10 | −0.76 |
| 3.90 | −1.86 | −1.43 |
| 4.00 | −2.53 | −1.93 |
| 4.10 | −3.06 | −2.46 |
| 4.20 | −2.97 | −2.80 |
| 4.30 | −2.25 | −2.91 |
| 4.40 | −1.67 | −1.64 |
| 4.50 | −0.65 | 1.49 |
| 4.60 | −0.45 | 2.30 |
| 4.70 | −1.30 | 1.03 |
| 4.80 | −1.19 | 1.50 |
| 4.90 | −1.16 | 1.75 |
| 5.00 | 0.22 | 3.25 |
| 5.10 | 1.22 | 3.44 |
| 5.20 | 0.65 | 1.08 |
| 5.30 | 1.18 | −1.26 |
| 5.40 | 0.60 | −3.31 |
| 5.50 | −1.40 | −3.50 |
| 5.60 | −1.52 | −2.93 |
| 5.70 | 0.61 | −1.06 |
| 5.80 | 3.95 | 2.34 |
| 5.90 | 3.53 | 1.91 |
| 6.00 | 1.38 | 0.02 |
| 6.10 | 1.10 | 0.44 |
| 6.20 | 0.57 | 0.95 |
| 6.30 | −0.52 | 1.13 |
| 6.40 | −1.13 | 1.05 |
| 6.50 | −0.97 | 0.40 |
| 6.60 | 0.53 | 0.62 |
| 6.70 | 2.64 | 1.20 |
| 6.80 | 2.71 | 0.48 |
| 6.90 | 0.13 | −0.78 |
| 7.00 | −2.31 | −1.85 |
| 7.10 | −3.18 | −2.52 |
| 7.20 | −2.76 | −2.07 |
| 7.30 | −1.75 | −0.31 |
| 7.40 | −1.37 | 1.17 |
| 7.50 | −1.82 | 1.07 |
| 7.60 | −1.23 | 1.27 |
| 7.70 | 1.10 | 2.51 |
| 7.80 | 2.51 | 1.49 |
| 7.90 | 2.62 | −1.01 |
| 8.00 | 1.03 | −2.43 |

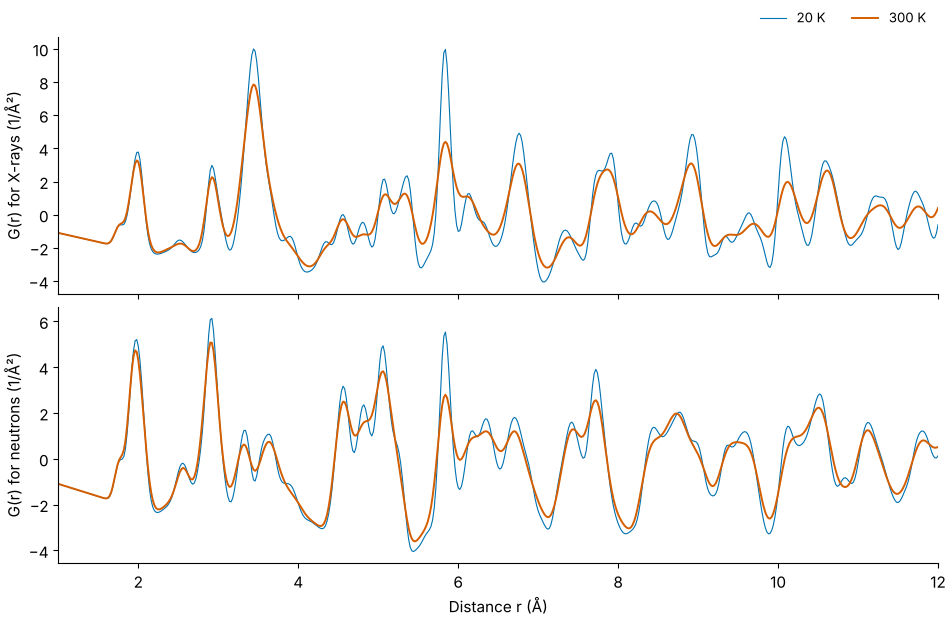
The reduced pair distribution function of F1 at 20 and 300 K, weighted for X-rays and for neutrons. The peaks' widths come from harmonic vibration alone, with no instrument's blur.

### Kinetic energies and isotopes

An atom's kinetic energy K is half of its share of every mode's energy, and its mean force constant is its mass times its mean square angular frequency. K exceeds the classical 3kT/2 by an amount that, when hot, goes as the force constant over the mass, so among one element's sites the stiffest draws the heavy isotopes most. Modes too soft to count elsewhere are given their classical energy here. For a nominal isotope one unit heavier than the element's mean mass m, whether or not it has one, ln β = (K/kT − 3/2)/(m + 1), to first order in the mass. For the first site below at 300 K that is (54.881/25.852 − 1.5)/(16.00 + 1) = 36.64×10⁻³. Between two phases at equilibrium the difference of their 1000 ln β is the vibrational part of the fractionation, per thousand. In the heaviest elements the nucleus's size matters more.

| Element | Atoms | Nearest neighbour (Å) | K at 20 K (meV) | K at 300 K | K at 600 K | Force constant (N/m) | 1000 ln β at 300 K | At 600 K |
| --- | --- | --- | --- | --- | --- | --- | --- | --- |
| O | 1 | 1.784 | 42.691 | 54.881 | 86.361 | 231 | 36.64 | 10.02 |
| O | 1 | 1.891 | 44.531 | 55.380 | 86.517 | 234 | 37.78 | 10.20 |
| O | 1 | 1.775 | 42.244 | 54.504 | 86.138 | 225 | 35.79 | 9.76 |
| O | 1 | 1.769 | 45.898 | 56.979 | 87.586 | 264 | 41.42 | 11.41 |
| O | 1 | 1.920 | 44.212 | 55.187 | 86.409 | 231 | 37.34 | 10.07 |
| O | 1 | 1.804 | 46.308 | 57.073 | 87.609 | 265 | 41.63 | 11.44 |
| O | 1 | 1.912 | 45.701 | 56.395 | 87.145 | 251 | 40.09 | 10.91 |
| O | 1 | 1.726 | 42.901 | 57.304 | 88.146 | 284 | 42.16 | 12.05 |
| O | 1 | 1.925 | 40.657 | 52.961 | 85.155 | 198 | 32.27 | 8.65 |
| O | 1 | 1.920 | 44.409 | 55.345 | 86.503 | 234 | 37.70 | 10.18 |
| O | 1 | 1.787 | 42.708 | 54.881 | 86.356 | 231 | 36.64 | 10.01 |
| O | 1 | 1.885 | 45.655 | 56.372 | 87.132 | 251 | 40.03 | 10.90 |
| O | 1 | 1.718 | 44.379 | 58.119 | 88.751 | 303 | 44.01 | 12.74 |
| O | 1 | 1.792 | 39.005 | 53.058 | 85.341 | 204 | 32.49 | 8.86 |
| O | 1 | 1.954 | 44.837 | 55.504 | 86.568 | 235 | 38.06 | 10.25 |
| O | 1 | 1.880 | 45.922 | 56.575 | 87.254 | 254 | 40.50 | 11.03 |
| O | 1 | 1.912 | 46.511 | 56.747 | 87.316 | 255 | 40.89 | 11.10 |
| O | 1 | 1.788 | 39.041 | 53.391 | 85.591 | 212 | 33.25 | 9.14 |
| O | 1 | 1.780 | 42.019 | 54.441 | 86.103 | 224 | 35.64 | 9.72 |
| O | 1 | 1.937 | 44.316 | 55.274 | 86.461 | 232 | 37.54 | 10.13 |
| Al | 1 | 1.718 | 44.258 | 56.911 | 87.675 | 453 | 25.07 | 6.99 |
| Al | 1 | 1.898 | 37.740 | 51.336 | 84.255 | 294 | 17.36 | 4.63 |
| Al | 1 | 1.880 | 38.738 | 51.957 | 84.600 | 309 | 18.22 | 4.87 |
| Al | 1 | 1.731 | 43.690 | 55.987 | 87.075 | 424 | 23.79 | 6.58 |
| Al | 1 | 1.726 | 44.228 | 56.505 | 87.399 | 439 | 24.51 | 6.80 |
| Al | 1 | 1.891 | 37.691 | 51.322 | 84.249 | 293 | 17.34 | 4.63 |
| Ca | 1 | 2.328 | 18.603 | 42.168 | 79.293 | 111 | 3.19 | 0.82 |
| Ca | 1 | 2.420 | 14.297 | 40.873 | 78.628 | 69 | 1.97 | 0.50 |
| Mn | 1 | 2.005 | 20.672 | 43.118 | 79.814 | 200 | 3.00 | 0.78 |
| Mn | 1 | 1.995 | 21.044 | 43.293 | 79.912 | 209 | 3.12 | 0.81 |
| Fe | 1 | 1.943 | 24.253 | 44.673 | 80.642 | 278 | 4.01 | 1.05 |
| Fe | 1 | 1.974 | 24.076 | 44.535 | 80.556 | 270 | 3.92 | 1.02 |
| Fe | 1 | 1.896 | 19.695 | 43.343 | 79.962 | 217 | 3.11 | 0.82 |
| Fe | 1 | 1.971 | 24.164 | 44.578 | 80.580 | 272 | 3.95 | 1.03 |
| Fe | 1 | 1.954 | 23.496 | 44.268 | 80.412 | 257 | 3.74 | 0.97 |
| Hg | 1 | 2.505 | 5.809 | 39.106 | 77.721 | 53 | 0.06 | 0.02 |

## Limits

As a test, six supercells were drawn from the harmonic phonons' own distribution of displacements, with zero-point motion. This is the rms force that the harmonic constants miss in them, as a share of the whole, at the first of 100, 300 and 600 K where it passes 40%. The test's supercell is smaller than the phonons', and has harmonic constants of its own. A large share need not shift an element's mean frequency much.

| T (K) | All atoms of F1 | O | Al | Ca | Mn | Fe | Hg |
| --- | --- | --- | --- | --- | --- | --- | --- |
| 600 | 31% | 31% | 28% | 50% | 30% | 32% | 31% |

The motion is harmonic, so the peaks are symmetric. These values have no error bar of their own. The potential has no spins, so magnetic order, its heat capacity and its coupling to the lattice are left out. For Ca in F1 50% of the rms force isn't harmonic at 600 K, so that element's motion is rough from there. No separate long-range electric term is added to the phonons, so the splitting of longitudinal from transverse optical modes is missing at Γ and rough near it. Neutrons are strongly absorbed by natural Hg, and that absorption is left out.
